# The melt: density, structure, diffusion and viscosity: RbYbAu3, polymorph S27

The nominal charges in RbYbAu3 are Rb +1, Yb +2 and Au -1.

Classical molecular dynamics of the melt in a learned interatomic potential, with diffusion from mean squared displacements and viscosity from the Green–Kubo relation. A melt has no memory of a polymorph, so this holds for the composition. The box holds 360 atoms for 82 ps, so the melt cannot part into two liquids or lose a gas as a real one might, and diffusion in so small a box is somewhat too slow. The nuclei are classical, and the potential has no explicit electrons.

A box of 360 atoms was melted at 1672 K and drawn out into a cube. Copies were run at 1.05, 1.2 and 1.35 times 1110 K, from which a slab of polymorph S27 showed signs of melting beside its melt in the runs on the crystal. The melting point may lie well below that. Each settled for 12 ps and was measured for 20 ps at zero pressure, and then ran for 50 ps at its mean volume with a weak thermostat. The time step was 3 fs.

A run is left out if it swelled to over 2.5 times the volume of the crystal at rest, as when something boils off, or if its volume drifted steadily by over 6% from the first three tenths of the measured stretch to the last three. So is any run hotter than one that swelled.

| T (K) | Volume over the crystal's | Drift (%) | Kept |
| --- | --- | --- | --- |
| 1170 | 1.02 ± 0.01 | 0.1 | yes |
| 1330 | 1.04 ± 0.01 | 0.8 | yes |
| 1500 | 1.08 ± 0.01 | 0.0 | yes |

## Density and heat capacity

The enthalpy is measured from the crystal at rest, whose volume is 29.57 Å³ per atom. Errors are from five blocks, and are doubled, since a melt's blocks are correlated. The density is 1.66054 × 169.884/V, where 169.884 is the mean atomic mass.

| T set (K) | T found (K) | Enthalpy (meV/atom) | V (Å³/atom) | Density (g/cm³) |
| --- | --- | --- | --- | --- |
| 1170 | 1151 | 457.8 ± 13.2 | 30.16 ± 0.13 | 9.353 ± 0.039 |
| 1330 | 1331 | 522.7 ± 3.6 | 30.81 ± 0.18 | 9.156 ± 0.053 |
| 1500 | 1494 | 581.1 ± 12.0 | 32.08 ± 0.19 | 8.794 ± 0.052 |

A melt that is still settling, or boiling, shows a drift. These are successive tenths of each measured stretch, as the enthalpy and V.

| Tenth | 1170 K | 1330 K | 1500 K |
| --- | --- | --- | --- |
| 1 | 477.8, 30.12 | 526.9, 30.31 | 589.4, 31.97 |
| 2 | 482.5, 30.15 | 527.9, 30.87 | 591.2, 32.19 |
| 3 | 461.9, 30.24 | 527.1, 30.70 | 595.7, 31.89 |
| 4 | 460.0, 30.34 | 519.4, 30.57 | 585.7, 32.15 |
| 5 | 466.6, 30.02 | 511.4, 30.84 | 581.6, 32.27 |
| 6 | 448.6, 29.84 | 524.4, 31.01 | 594.4, 32.49 |
| 7 | 450.5, 30.32 | 525.0, 31.14 | 577.6, 31.74 |
| 8 | 447.6, 30.06 | 513.6, 30.49 | 577.2, 31.83 |
| 9 | 442.7, 30.10 | 522.8, 31.08 | 566.5, 32.03 |
| 10 | 439.4, 30.41 | 528.4, 31.07 | 551.6, 32.22 |

A straight line's slope is Σ (T − T̄) y / Σ (T − T̄)², with the temperatures found, and its error is from the points' errors or their scatter, whichever is larger. With y = ln V the expansion is 10.52/58873 = 179 ± 37 × 10⁻⁶/K, and with y the enthalpy the heat capacity is 21172/58873 = 0.3596 meV/K per atom, or 4.17 ± 0.60 k.

## Structure

g(r) is the density of one element's atoms at a distance r from another's, over their mean density. It was gathered in steps of 0.05 Å, and is printed in steps of 0.1 Å from the first that isn't empty.

At 1170 K:

| r (Å) | Rb–Rb | Rb–Yb | Rb–Au | Yb–Yb | Yb–Au | Au–Au |
| --- | --- | --- | --- | --- | --- | --- |
| 2.35 | 0 | 0 | 0 | 0 | 0 | 0.01 |
| 2.45 | 0 | 0 | 0 | 0 | 0.02 | 0.26 |
| 2.55 | 0 | 0 | 0 | 0 | 0.20 | 1.22 |
| 2.65 | 0 | 0 | 0.01 | 0 | 1.01 | 2.51 |
| 2.75 | 0 | 0 | 0.05 | 0 | 2.54 | 3.10 |
| 2.85 | 0.03 | 0 | 0.21 | 0.01 | 4.43 | 2.85 |
| 2.95 | 0.07 | 0.01 | 0.52 | 0.02 | 5.35 | 2.29 |
| 3.05 | 0.23 | 0.01 | 0.94 | 0.07 | 5.39 | 1.72 |
| 3.15 | 0.43 | 0.05 | 1.43 | 0.25 | 4.56 | 1.30 |
| 3.25 | 0.65 | 0.10 | 1.77 | 0.48 | 3.63 | 1.01 |
| 3.35 | 0.98 | 0.18 | 1.95 | 0.88 | 2.75 | 0.80 |
| 3.45 | 1.34 | 0.28 | 2.00 | 1.34 | 2.06 | 0.71 |
| 3.55 | 1.50 | 0.37 | 1.87 | 1.86 | 1.54 | 0.63 |
| 3.65 | 1.61 | 0.49 | 1.69 | 2.21 | 1.20 | 0.63 |
| 3.75 | 1.96 | 0.55 | 1.47 | 2.52 | 0.93 | 0.60 |
| 3.85 | 2.16 | 0.72 | 1.24 | 2.53 | 0.74 | 0.61 |
| 3.95 | 2.04 | 0.72 | 1.10 | 2.52 | 0.63 | 0.65 |
| 4.05 | 2.28 | 0.79 | 0.97 | 2.51 | 0.57 | 0.69 |
| 4.15 | 2.23 | 0.80 | 0.88 | 2.25 | 0.52 | 0.75 |
| 4.25 | 2.02 | 0.82 | 0.73 | 1.99 | 0.51 | 0.84 |
| 4.35 | 2.08 | 0.76 | 0.66 | 1.82 | 0.47 | 0.89 |
| 4.45 | 1.98 | 0.78 | 0.61 | 1.72 | 0.50 | 1.00 |
| 4.55 | 1.82 | 0.65 | 0.58 | 1.55 | 0.52 | 1.08 |
| 4.65 | 1.73 | 0.64 | 0.55 | 1.52 | 0.58 | 1.17 |
| 4.75 | 1.58 | 0.64 | 0.55 | 1.48 | 0.62 | 1.25 |
| 4.85 | 1.52 | 0.59 | 0.52 | 1.45 | 0.70 | 1.30 |
| 4.95 | 1.46 | 0.58 | 0.52 | 1.46 | 0.84 | 1.34 |
| 5.05 | 1.35 | 0.52 | 0.53 | 1.50 | 0.92 | 1.37 |
| 5.15 | 1.28 | 0.55 | 0.53 | 1.56 | 1.06 | 1.37 |
| 5.25 | 1.16 | 0.58 | 0.58 | 1.66 | 1.17 | 1.36 |
| 5.35 | 1.18 | 0.60 | 0.60 | 1.77 | 1.25 | 1.37 |
| 5.45 | 1.12 | 0.65 | 0.65 | 1.75 | 1.34 | 1.34 |
| 5.55 | 1.10 | 0.71 | 0.69 | 1.78 | 1.39 | 1.32 |
| 5.65 | 1.13 | 0.73 | 0.71 | 1.75 | 1.45 | 1.29 |
| 5.75 | 1.12 | 0.81 | 0.77 | 1.68 | 1.38 | 1.27 |
| 5.85 | 1.10 | 0.84 | 0.81 | 1.62 | 1.37 | 1.22 |
| 5.95 | 1.18 | 0.90 | 0.84 | 1.52 | 1.31 | 1.16 |

At 1330 K:

| r (Å) | Rb–Rb | Rb–Yb | Rb–Au | Yb–Yb | Yb–Au | Au–Au |
| --- | --- | --- | --- | --- | --- | --- |
| 2.35 | 0 | 0 | 0 | 0 | 0 | 0.02 |
| 2.45 | 0 | 0 | 0 | 0 | 0.04 | 0.32 |
| 2.55 | 0 | 0 | 0 | 0 | 0.28 | 1.30 |
| 2.65 | 0 | 0 | 0.02 | 0 | 1.22 | 2.56 |
| 2.75 | 0.01 | 0 | 0.08 | 0 | 2.74 | 3.08 |
| 2.85 | 0.05 | 0 | 0.23 | 0.01 | 4.34 | 2.77 |
| 2.95 | 0.08 | 0.01 | 0.56 | 0.04 | 5.18 | 2.25 |
| 3.05 | 0.22 | 0.03 | 0.99 | 0.09 | 5.09 | 1.72 |
| 3.15 | 0.45 | 0.06 | 1.43 | 0.25 | 4.35 | 1.32 |
| 3.25 | 0.57 | 0.11 | 1.70 | 0.52 | 3.56 | 1.08 |
| 3.35 | 0.96 | 0.18 | 1.81 | 0.89 | 2.76 | 0.90 |
| 3.45 | 1.25 | 0.26 | 1.78 | 1.29 | 2.14 | 0.75 |
| 3.55 | 1.49 | 0.35 | 1.69 | 1.76 | 1.58 | 0.69 |
| 3.65 | 1.71 | 0.48 | 1.59 | 2.10 | 1.23 | 0.65 |
| 3.75 | 1.91 | 0.59 | 1.48 | 2.45 | 0.98 | 0.63 |
| 3.85 | 1.89 | 0.67 | 1.22 | 2.40 | 0.84 | 0.65 |
| 3.95 | 2.16 | 0.74 | 1.07 | 2.51 | 0.72 | 0.67 |
| 4.05 | 2.04 | 0.70 | 0.97 | 2.18 | 0.63 | 0.72 |
| 4.15 | 2.14 | 0.86 | 0.87 | 2.30 | 0.57 | 0.76 |
| 4.25 | 2.19 | 0.80 | 0.76 | 2.03 | 0.56 | 0.83 |
| 4.35 | 2.10 | 0.75 | 0.68 | 1.83 | 0.55 | 0.90 |
| 4.45 | 2.02 | 0.75 | 0.65 | 1.74 | 0.54 | 0.98 |
| 4.55 | 1.83 | 0.70 | 0.56 | 1.54 | 0.56 | 1.06 |
| 4.65 | 1.70 | 0.66 | 0.57 | 1.57 | 0.62 | 1.13 |
| 4.75 | 1.71 | 0.63 | 0.54 | 1.48 | 0.66 | 1.23 |
| 4.85 | 1.52 | 0.63 | 0.55 | 1.46 | 0.75 | 1.29 |
| 4.95 | 1.50 | 0.59 | 0.53 | 1.53 | 0.87 | 1.31 |
| 5.05 | 1.43 | 0.58 | 0.55 | 1.55 | 0.93 | 1.36 |
| 5.15 | 1.26 | 0.56 | 0.55 | 1.63 | 1.04 | 1.37 |
| 5.25 | 1.21 | 0.63 | 0.58 | 1.61 | 1.18 | 1.40 |
| 5.35 | 1.17 | 0.62 | 0.62 | 1.64 | 1.25 | 1.36 |
| 5.45 | 1.20 | 0.64 | 0.66 | 1.75 | 1.34 | 1.35 |
| 5.55 | 1.10 | 0.71 | 0.68 | 1.71 | 1.38 | 1.32 |
| 5.65 | 1.11 | 0.70 | 0.73 | 1.66 | 1.36 | 1.28 |
| 5.75 | 1.10 | 0.78 | 0.76 | 1.65 | 1.36 | 1.26 |
| 5.85 | 1.16 | 0.85 | 0.79 | 1.62 | 1.32 | 1.23 |
| 5.95 | 1.17 | 0.87 | 0.84 | 1.46 | 1.26 | 1.17 |

At 1500 K:

| r (Å) | Rb–Rb | Rb–Yb | Rb–Au | Yb–Yb | Yb–Au | Au–Au |
| --- | --- | --- | --- | --- | --- | --- |
| 2.35 | 0 | 0 | 0 | 0 | 0 | 0.05 |
| 2.45 | 0 | 0 | 0 | 0 | 0.06 | 0.41 |
| 2.55 | 0 | 0 | 0 | 0 | 0.42 | 1.45 |
| 2.65 | 0 | 0 | 0.03 | 0 | 1.39 | 2.53 |
| 2.75 | 0.02 | 0 | 0.12 | 0 | 2.94 | 2.90 |
| 2.85 | 0.05 | 0.01 | 0.31 | 0.01 | 4.34 | 2.59 |
| 2.95 | 0.10 | 0.01 | 0.65 | 0.05 | 4.83 | 2.20 |
| 3.05 | 0.24 | 0.03 | 0.99 | 0.12 | 4.77 | 1.72 |
| 3.15 | 0.47 | 0.05 | 1.37 | 0.27 | 4.22 | 1.35 |
| 3.25 | 0.69 | 0.11 | 1.61 | 0.53 | 3.41 | 1.11 |
| 3.35 | 0.87 | 0.17 | 1.74 | 0.95 | 2.74 | 0.91 |
| 3.45 | 1.15 | 0.27 | 1.73 | 1.38 | 2.16 | 0.84 |
| 3.55 | 1.33 | 0.39 | 1.63 | 1.73 | 1.68 | 0.73 |
| 3.65 | 1.54 | 0.45 | 1.51 | 1.93 | 1.36 | 0.70 |
| 3.75 | 1.83 | 0.56 | 1.34 | 2.34 | 1.11 | 0.71 |
| 3.85 | 1.86 | 0.64 | 1.19 | 2.30 | 0.93 | 0.71 |
| 3.95 | 1.90 | 0.71 | 1.07 | 2.39 | 0.81 | 0.72 |
| 4.05 | 2.00 | 0.71 | 0.95 | 2.33 | 0.72 | 0.77 |
| 4.15 | 1.99 | 0.74 | 0.83 | 2.16 | 0.68 | 0.79 |
| 4.25 | 1.98 | 0.72 | 0.77 | 2.10 | 0.64 | 0.86 |
| 4.35 | 1.92 | 0.73 | 0.72 | 1.92 | 0.61 | 0.94 |
| 4.45 | 1.87 | 0.68 | 0.65 | 1.80 | 0.61 | 0.96 |
| 4.55 | 1.88 | 0.69 | 0.61 | 1.73 | 0.64 | 1.04 |
| 4.65 | 1.68 | 0.68 | 0.59 | 1.65 | 0.70 | 1.12 |
| 4.75 | 1.74 | 0.59 | 0.55 | 1.58 | 0.71 | 1.19 |
| 4.85 | 1.55 | 0.62 | 0.58 | 1.59 | 0.80 | 1.27 |
| 4.95 | 1.54 | 0.60 | 0.56 | 1.58 | 0.87 | 1.32 |
| 5.05 | 1.51 | 0.59 | 0.56 | 1.65 | 0.96 | 1.34 |
| 5.15 | 1.39 | 0.58 | 0.56 | 1.66 | 1.08 | 1.37 |
| 5.25 | 1.41 | 0.57 | 0.60 | 1.63 | 1.15 | 1.37 |
| 5.35 | 1.32 | 0.61 | 0.62 | 1.73 | 1.23 | 1.38 |
| 5.45 | 1.28 | 0.65 | 0.66 | 1.74 | 1.31 | 1.36 |
| 5.55 | 1.21 | 0.69 | 0.66 | 1.69 | 1.35 | 1.34 |
| 5.65 | 1.22 | 0.73 | 0.72 | 1.74 | 1.32 | 1.28 |
| 5.75 | 1.20 | 0.75 | 0.75 | 1.68 | 1.34 | 1.28 |
| 5.85 | 1.22 | 0.77 | 0.76 | 1.62 | 1.32 | 1.23 |
| 5.95 | 1.20 | 0.78 | 0.80 | 1.48 | 1.29 | 1.18 |

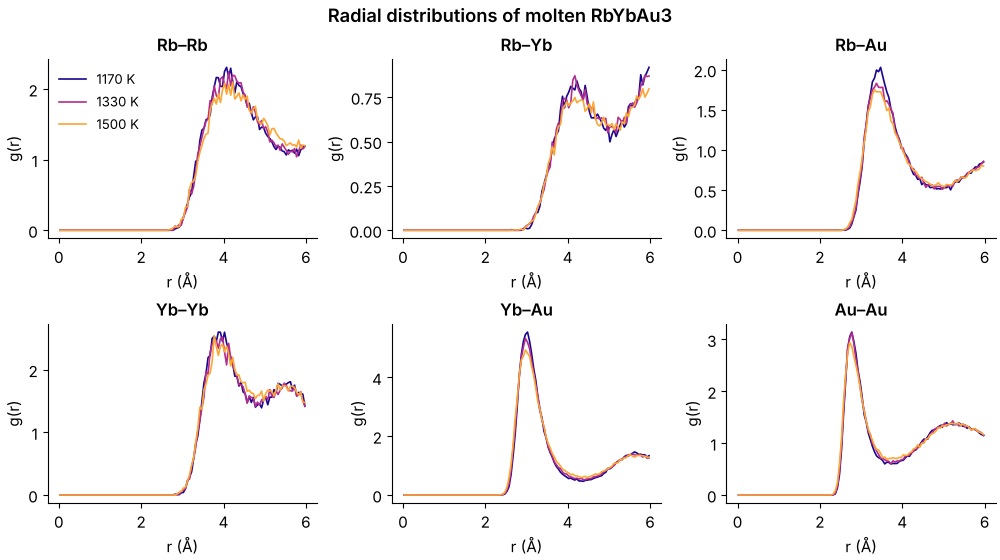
The radial distribution of each pair of elements in molten RbYbAu3, at 1170, 1330 and 1500 K.

The number of neighbours is the integral of 4πr²ρ g(r) out to the minimum after the first peak, on the finer steps. A peak under 0.8 doesn't count, and a pair is left out unless g(r), smoothed, then falls to under 1 and under 0.6 of the peak within the range gathered.

| T (K) | Pair | Peak (Å) | Height | Minimum (Å) | Of the second round the first | Of the first round the second |
| --- | --- | --- | --- | --- | --- | --- |
| 1170 | Rb–Au | 3.48 | 2.0 | 4.95 | 7.99 | 2.66 |
| 1330 | Rb–Au | 3.38 | 1.8 | 5.00 | 7.85 | 2.62 |
| 1500 | Rb–Au | 3.33 | 1.8 | 5.05 | 7.64 | 2.55 |
| 1170 | Yb–Au | 3.03 | 5.5 | 4.40 | 10.13 | 3.38 |
| 1330 | Yb–Au | 2.98 | 5.3 | 4.45 | 10.18 | 3.39 |
| 1500 | Yb–Au | 2.98 | 4.9 | 4.40 | 9.85 | 3.28 |
| 1170 | Au–Au | 2.78 | 3.1 | 3.80 | 4.39 | 4.39 |
| 1330 | Au–Au | 2.78 | 3.1 | 3.75 | 4.28 | 4.28 |
| 1500 | Au–Au | 2.73 | 2.9 | 3.70 | 4.04 | 4.04 |

The same integral, out to about a covalent bond's length, shows bonds between elements that were given negative nominal charges, which those charges don't allow for. The crystal's are counted for as many atoms.

| T (K) | Pair | Within (Å) | Bonds in the box |
| --- | --- | --- | --- |
| crystal at rest | Au–Au | 3.10 | 324.0 |
| 1170 | Au–Au | 3.10 | 296.6 |
| 1330 | Au–Au | 3.10 | 290.4 |
| 1500 | Au–Au | 3.10 | 274.6 |

## Diffusion

The mean squared displacement of Rb, in Å²:

| Time (ps) | 1170 K | 1330 K | 1500 K |
| --- | --- | --- | --- |
| 0.1 | 0.29 | 0.32 | 0.38 |
| 0.2 | 0.80 | 0.90 | 1.07 |
| 0.3 | 1.14 | 1.32 | 1.61 |
| 0.4 | 1.39 | 1.62 | 2.03 |
| 0.7 | 2.10 | 2.50 | 3.23 |
| 1.2 | 3.14 | 3.79 | 5.11 |
| 1.9 | 4.47 | 5.53 | 7.65 |
| 3.1 | 6.63 | 8.35 | 11.91 |
| 5.0 | 10.08 | 12.52 | 18.26 |
| 7.5 | 14.76 | 18.41 | 26.40 |
| 10.0 | 19.07 | 23.61 | 34.03 |
| 12.5 | 23.17 | 28.19 | 41.43 |
| 15.0 | 27.02 | 33.22 | 48.85 |
| 17.5 | 30.98 | 37.78 | 55.67 |
| 20.0 | 34.88 | 42.10 | 61.20 |

The mean squared displacement of Yb, in Å²:

| Time (ps) | 1170 K | 1330 K | 1500 K |
| --- | --- | --- | --- |
| 0.1 | 0.14 | 0.15 | 0.18 |
| 0.2 | 0.33 | 0.37 | 0.44 |
| 0.3 | 0.44 | 0.51 | 0.62 |
| 0.4 | 0.54 | 0.64 | 0.80 |
| 0.7 | 0.83 | 1.00 | 1.32 |
| 1.2 | 1.23 | 1.52 | 2.08 |
| 1.9 | 1.70 | 2.16 | 3.11 |
| 3.1 | 2.41 | 3.15 | 4.74 |
| 5.0 | 3.56 | 4.63 | 7.05 |
| 7.5 | 5.09 | 6.52 | 9.65 |
| 10.0 | 6.54 | 8.37 | 12.08 |
| 12.5 | 7.94 | 10.17 | 14.29 |
| 15.0 | 9.49 | 12.27 | 16.59 |
| 17.5 | 10.97 | 14.28 | 18.73 |
| 20.0 | 12.46 | 15.92 | 20.62 |

The mean squared displacement of Au, in Å²:

| Time (ps) | 1170 K | 1330 K | 1500 K |
| --- | --- | --- | --- |
| 0.1 | 0.13 | 0.14 | 0.16 |
| 0.2 | 0.36 | 0.41 | 0.48 |
| 0.3 | 0.59 | 0.67 | 0.81 |
| 0.4 | 0.79 | 0.92 | 1.13 |
| 0.7 | 1.27 | 1.52 | 2.00 |
| 1.2 | 1.94 | 2.38 | 3.28 |
| 1.9 | 2.76 | 3.50 | 5.01 |
| 3.1 | 4.09 | 5.32 | 7.87 |
| 5.0 | 6.19 | 7.99 | 12.21 |
| 7.5 | 9.02 | 11.80 | 17.79 |
| 10.0 | 11.63 | 15.41 | 22.93 |
| 12.5 | 14.13 | 19.02 | 28.03 |
| 15.0 | 16.76 | 22.79 | 32.93 |
| 17.5 | 19.30 | 26.46 | 38.11 |
| 20.0 | 22.06 | 30.00 | 42.63 |

D is a sixth of the slope between a tenth and four tenths of the run, with an error from resampling the atoms. The table has it in 10⁻⁵ cm²/s, which is a tenth of an Å²/ps.

| Element | 1170 K | 1330 K | 1500 K |
| --- | --- | --- | --- |
| Rb | 2.73 ± 0.22 | 3.26 ± 0.27 | 4.80 ± 0.36 |
| Yb | 0.98 ± 0.08 | 1.27 ± 0.10 | 1.51 ± 0.11 |
| Au | 1.74 ± 0.10 | 2.44 ± 0.14 | 3.37 ± 0.15 |

## Viscosity

The viscosity is V/kT times the integral of a shear stress's correlation with itself. Five independent shear stresses were followed, each in two halves of the run, and the error is the standard error of those ten. The table has the integral in mPa s against its upper limit.

| Limit (ps) | 1170 K | 1330 K | 1500 K |
| --- | --- | --- | --- |
| 0.2 | 2.14 ± 0.15 | 1.56 ± 0.08 | 1.60 ± 0.08 |
| 0.4 | 2.79 ± 0.27 | 1.82 ± 0.11 | 1.99 ± 0.14 |
| 0.6 | 3.22 ± 0.37 | 1.91 ± 0.15 | 2.27 ± 0.18 |
| 0.8 | 3.59 ± 0.46 | 2.07 ± 0.14 | 2.42 ± 0.26 |
| 1.0 | 3.93 ± 0.58 | 2.17 ± 0.13 | 2.55 ± 0.33 |
| 1.2 | 4.28 ± 0.69 | 2.14 ± 0.17 | 2.74 ± 0.37 |
| 1.4 | 4.54 ± 0.79 | 2.09 ± 0.21 | 2.92 ± 0.41 |
| 1.6 | 4.73 ± 0.88 | 2.04 ± 0.25 | 3.12 ± 0.46 |
| 1.8 | 4.94 ± 0.97 | 1.92 ± 0.27 | 3.28 ± 0.53 |
| 2.0 | 5.19 ± 1.05 | 1.92 ± 0.26 | 3.35 ± 0.58 |
| 2.2 | 5.44 ± 1.13 | 2.10 ± 0.30 | 3.28 ± 0.66 |
| 2.4 | 5.64 ± 1.18 | 2.31 ± 0.31 | 3.25 ± 0.75 |
| 2.6 | 5.84 ± 1.23 | 2.31 ± 0.31 | 3.25 ± 0.81 |
| 2.8 | 6.00 ± 1.28 | 2.18 ± 0.31 | 3.31 ± 0.84 |
| 3.0 | 6.17 ± 1.33 | 2.10 ± 0.32 | 3.55 ± 0.89 |
| 3.2 | 6.30 ± 1.32 | 2.09 ± 0.33 | 3.72 ± 0.94 |
| 3.4 | 6.36 ± 1.29 | 2.14 ± 0.35 | 3.88 ± 0.97 |
| 3.6 | 6.41 ± 1.28 | 2.12 ± 0.36 | 4.06 ± 1.01 |
| 3.8 | 6.44 ± 1.30 | 2.07 ± 0.40 | 4.14 ± 1.05 |
| 4.0 | 6.68 ± 1.32 | 1.99 ± 0.42 | 4.28 ± 1.09 |

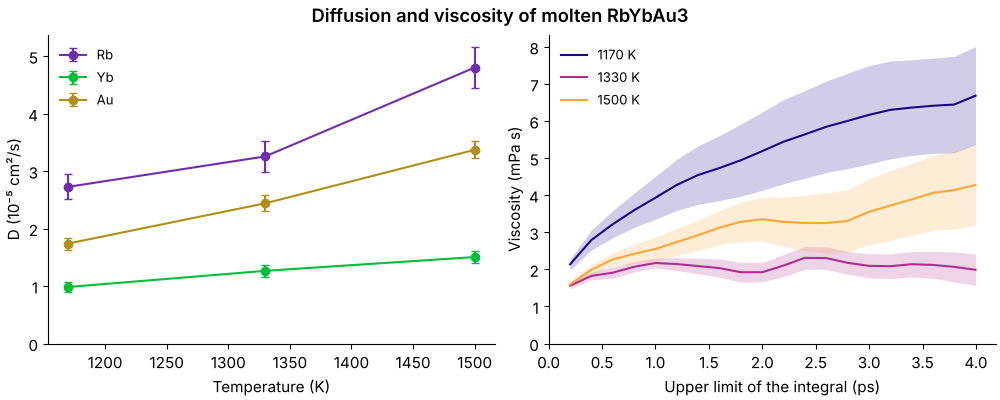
Each element's diffusion coefficient in molten RbYbAu3 against temperature (left), and the Green–Kubo integral of its shear stress with its standard error (right). Its noise grows with the limit, so a viscosity is read from the first stretch that rises by under 15%, if there is one, and leaves out any later drift.

Noise grows with the limit, so the value taken is the mean over the first stretch, from 0.6, 1, 1.4 or 2 ps to twice that, in which the integral rises by under 15%. Half that stretch's change is added to its error in quadrature. Failing such a stretch the last is used, and gives only a lower limit if the rise is larger than the error. At 1170 K it is over 6.04 ± 1.46 mPa s, from 2 to 4 ps. At 1330 K it is 2.07 ± 0.19 mPa s, from 0.6 to 1.2 ps. At 1500 K it is 3.22 ± 0.66 mPa s, from 1.4 to 2.8 ps.
